# Molecular dynamics: survival, melting and thermal motion: BaTi4Ge8, polymorph S1 (part 2 of 2)

Calculated in a learned interatomic potential, except where DFT or a functional is named.

BaTi4Ge8 is treated as an alloy, with no charges.

## Thermal motion

| T (K) | Element | Atoms | Kept one site | Median from a site (Å) | U (Å²) | B (Å²) | Over 2 Å | Over 6 Å | Furthest (Å) | D (cm²/s) | Verdict |
| --- | --- | --- | --- | --- | --- | --- | --- | --- | --- | --- | --- |
| 300 | Ti | 64 | 64 | 0.01 | 0.0050 ± 0.0003 | 0.39 ± 0.03 | 0 | 0 | 0.0 | not resolved | vibrates |
| 300 | Ge | 128 | 128 | 0.01 | 0.0065 ± 0.0004 | 0.51 ± 0.03 | 0 | 0 | 0.1 | not resolved | vibrates |
| 300 | Ba | 16 | 16 | 0.03 | 0.0100 ± 0.0007 | 0.79 ± 0.06 | 0 | 0 | 0.1 | not resolved | vibrates |
| 600 | Ti | 64 | 64 | 0.02 | 0.0104 ± 0.0002 | 0.82 ± 0.01 | 0 | 0 | 0.1 | not resolved | vibrates |
| 600 | Ge | 128 | 128 | 0.02 | 0.0134 ± 0.0003 | 1.06 ± 0.02 | 0 | 0 | 0.1 | not resolved | vibrates |
| 600 | Ba | 16 | 16 | 0.04 | 0.0209 ± 0.0007 | 1.65 ± 0.05 | 0 | 0 | 0.1 | not resolved | vibrates |
| 900 | Ti | 64 | 64 | 0.03 | 0.0174 ± 0.0007 | 1.37 ± 0.05 | 0 | 0 | 0.1 | not resolved | vibrates |
| 900 | Ge | 128 | 128 | 0.04 | 0.0226 ± 0.0008 | 1.78 ± 0.07 | 0 | 0 | 0.2 | not resolved | vibrates |
| 900 | Ba | 16 | 16 | 0.06 | 0.0335 ± 0.0019 | 2.65 ± 0.15 | 0 | 0 | 0.2 | not resolved | vibrates |
| 1225 | Ti | 64 | 64 | 0.04 | 0.0265 ± 0.0003 | 2.09 ± 0.02 | 0 | 0 | 0.1 | not resolved | vibrates |
| 1225 | Ge | 128 | 128 | 0.05 | 0.0338 ± 0.0004 | 2.67 ± 0.03 | 0 | 0 | 0.3 | not resolved | vibrates |
| 1225 | Ba | 16 | 16 | 0.07 | 0.0493 ± 0.0013 | 3.89 ± 0.10 | 0 | 0 | 0.2 | not resolved | vibrates |
| 1525 | Ti | 64 | 64 | 0.06 | 0.0398 ± 0.0009 | 3.14 ± 0.07 | 0 | 0 | 0.2 | not resolved | vibrates |
| 1525 | Ge | 128 | 126 | 0.06 | 0.0514 ± 0.0012 | 4.06 ± 0.10 | 0 | 0 | 0.8 | not resolved | vibrates |
| 1525 | Ba | 16 | 16 | 0.10 | 0.0745 ± 0.0040 | 5.88 ± 0.31 | 0 | 0 | 0.3 | not resolved | vibrates |

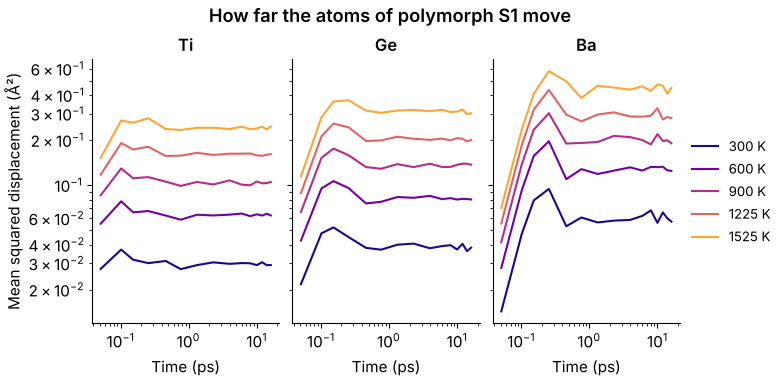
Each element's mean squared displacement against time in polymorph S1, with no defects put in. A level line is bounded motion, such as vibration or a group's turning, and one that keeps rising is hopping, diffusion or the sliding of layers or chains.

## Radial distributions

g(r) is the density of one element's atoms at a distance r from another's, over their mean density. It was gathered in the mean cell in steps of 0.05 Å, and is printed in steps of 0.1 Å from the first that isn't empty.

At 300 K:

| r (Å) | Ti–Ti | Ti–Ge | Ti–Ba | Ge–Ge | Ge–Ba | Ba–Ba |
| --- | --- | --- | --- | --- | --- | --- |
| 2.35 | 0 | 0.01 | 0 | 0.12 | 0 | 0 |
| 2.45 | 0 | 0.33 | 0 | 1.74 | 0 | 0 |
| 2.55 | 0 | 3.04 | 0 | 4.54 | 0 | 0 |
| 2.65 | 0 | 8.71 | 0 | 2.83 | 0 | 0 |
| 2.75 | 0 | 7.79 | 0 | 0.63 | 0 | 0 |
| 2.85 | 0 | 3.73 | 0 | 0.10 | 0 | 0 |
| 2.95 | 0.04 | 1.54 | 0 | 0.04 | 0 | 0 |
| 3.05 | 0.39 | 0.83 | 0 | 0.15 | 0.19 | 0 |
| 3.15 | 1.48 | 0.45 | 0 | 0.60 | 1.52 | 0 |
| 3.25 | 3.05 | 0.28 | 0 | 1.27 | 3.13 | 0 |
| 3.35 | 3.77 | 0.20 | 0 | 1.47 | 3.36 | 0 |
| 3.45 | 3.37 | 0.14 | 0 | 0.95 | 3.05 | 0.91 |
| 3.55 | 3.58 | 0.07 | 0 | 1.25 | 3.69 | 4.18 |
| 3.65 | 5.69 | 0.02 | 0 | 2.25 | 2.92 | 9.66 |
| 3.75 | 4.43 | 0 | 0.06 | 1.99 | 1.68 | 13.03 |
| 3.85 | 1.31 | 0 | 0.22 | 1.01 | 0.46 | 13.24 |
| 3.95 | 0.18 | 0 | 0.62 | 0.88 | 0.12 | 9.07 |
| 4.05 | 0.01 | 0 | 1.35 | 0.92 | 0.01 | 3.26 |
| 4.15 | 0 | 0.02 | 1.34 | 0.69 | 0 | 0.43 |
| 4.25 | 0 | 0.13 | 1.09 | 0.45 | 0 | 0 |
| 4.35 | 0 | 0.45 | 0.66 | 0.59 | 0 | 0 |
| 4.45 | 0 | 1.42 | 0.23 | 0.83 | 0.03 | 0 |
| 4.55 | 0 | 3.01 | 0.03 | 0.75 | 0.13 | 0 |
| 4.65 | 0.08 | 3.47 | 0.01 | 0.52 | 0.44 | 0 |
| 4.75 | 0.83 | 2.39 | 0.01 | 0.64 | 0.63 | 0 |
| 4.85 | 2.05 | 1.16 | 0 | 1.33 | 0.56 | 0.02 |
| 4.95 | 2.60 | 0.59 | 0.01 | 1.94 | 0.46 | 0.08 |
| 5.05 | 2.79 | 0.33 | 0 | 1.92 | 0.76 | 0.39 |
| 5.15 | 3.61 | 0.11 | 0.03 | 1.98 | 1.18 | 1.82 |
| 5.25 | 3.27 | 0.05 | 0.17 | 1.61 | 1.08 | 5.88 |
| 5.35 | 1.26 | 0.09 | 0.57 | 0.80 | 0.96 | 7.71 |
| 5.45 | 0.27 | 0.23 | 1.54 | 0.40 | 0.93 | 7.06 |
| 5.55 | 0.06 | 0.55 | 2.58 | 0.35 | 0.90 | 2.97 |
| 5.65 | 0 | 1.16 | 2.55 | 0.68 | 0.57 | 0.75 |
| 5.75 | 0 | 2.45 | 1.32 | 1.32 | 0.34 | 0.17 |
| 5.85 | 0.04 | 3.60 | 0.60 | 1.45 | 0.46 | 0.01 |
| 5.95 | 0.37 | 2.89 | 0.42 | 0.94 | 0.91 | 0 |

At 600 K:

| r (Å) | Ti–Ti | Ti–Ge | Ti–Ba | Ge–Ge | Ge–Ba | Ba–Ba |
| --- | --- | --- | --- | --- | --- | --- |
| 2.25 | 0 | 0 | 0 | 0.02 | 0 | 0 |
| 2.35 | 0 | 0.04 | 0 | 0.38 | 0 | 0 |
| 2.45 | 0 | 0.75 | 0 | 1.96 | 0 | 0 |
| 2.55 | 0 | 3.61 | 0 | 3.36 | 0 | 0 |
| 2.65 | 0 | 7.15 | 0 | 2.71 | 0 | 0 |
| 2.75 | 0 | 6.86 | 0 | 1.11 | 0 | 0 |
| 2.85 | 0.04 | 4.24 | 0 | 0.36 | 0 | 0 |
| 2.95 | 0.19 | 2.13 | 0 | 0.17 | 0.09 | 0 |
| 3.05 | 0.62 | 1.11 | 0 | 0.33 | 0.57 | 0 |
| 3.15 | 1.52 | 0.55 | 0 | 0.71 | 1.61 | 0 |
| 3.25 | 2.44 | 0.32 | 0 | 1.07 | 2.75 | 0.09 |
| 3.35 | 3.41 | 0.22 | 0 | 1.13 | 3.15 | 0.71 |
| 3.45 | 3.58 | 0.13 | 0 | 1.18 | 3.11 | 2.18 |
| 3.55 | 3.99 | 0.08 | 0 | 1.41 | 3.01 | 5.77 |
| 3.65 | 4.48 | 0.04 | 0.05 | 1.80 | 2.51 | 8.20 |
| 3.75 | 3.93 | 0.01 | 0.13 | 1.79 | 1.71 | 10.65 |
| 3.85 | 2.16 | 0 | 0.37 | 1.34 | 0.99 | 9.89 |
| 3.95 | 0.85 | 0 | 0.57 | 0.96 | 0.50 | 8.18 |
| 4.05 | 0.17 | 0.01 | 0.90 | 0.82 | 0.15 | 5.23 |
| 4.15 | 0.02 | 0.06 | 1.20 | 0.72 | 0.06 | 2.10 |
| 4.25 | 0 | 0.21 | 0.97 | 0.62 | 0.04 | 0.89 |
| 4.35 | 0 | 0.60 | 0.67 | 0.63 | 0.05 | 0.24 |
| 4.45 | 0 | 1.44 | 0.44 | 0.73 | 0.11 | 0.02 |
| 4.55 | 0.03 | 2.44 | 0.22 | 0.70 | 0.23 | 0.02 |
| 4.65 | 0.22 | 2.85 | 0.06 | 0.66 | 0.36 | 0 |
| 4.75 | 0.87 | 2.46 | 0.02 | 0.80 | 0.42 | 0.07 |
| 4.85 | 1.73 | 1.59 | 0.02 | 1.21 | 0.46 | 0.11 |
| 4.95 | 2.35 | 0.84 | 0.02 | 1.60 | 0.60 | 0.51 |
| 5.05 | 2.82 | 0.39 | 0.06 | 1.83 | 0.75 | 1.33 |
| 5.15 | 3.17 | 0.21 | 0.13 | 1.87 | 0.91 | 3.05 |
| 5.25 | 2.82 | 0.11 | 0.29 | 1.64 | 1.02 | 4.17 |
| 5.35 | 1.78 | 0.13 | 0.71 | 1.06 | 1.01 | 5.24 |
| 5.45 | 0.75 | 0.27 | 1.26 | 0.60 | 0.91 | 5.39 |
| 5.55 | 0.27 | 0.59 | 1.93 | 0.51 | 0.75 | 3.69 |
| 5.65 | 0.06 | 1.18 | 2.02 | 0.72 | 0.64 | 1.85 |
| 5.75 | 0.03 | 2.06 | 1.63 | 1.05 | 0.64 | 1.20 |
| 5.85 | 0.14 | 2.83 | 1.00 | 1.25 | 0.74 | 0.26 |
| 5.95 | 0.42 | 2.78 | 0.59 | 1.10 | 1.02 | 0.14 |

At 900 K:

| r (Å) | Ti–Ti | Ti–Ge | Ti–Ba | Ge–Ge | Ge–Ba | Ba–Ba |
| --- | --- | --- | --- | --- | --- | --- |
| 2.25 | 0 | 0.01 | 0 | 0.06 | 0 | 0 |
| 2.35 | 0 | 0.15 | 0 | 0.59 | 0 | 0 |
| 2.45 | 0 | 1.25 | 0 | 1.87 | 0 | 0 |
| 2.55 | 0 | 3.84 | 0 | 2.84 | 0 | 0 |
| 2.65 | 0 | 6.02 | 0 | 2.37 | 0 | 0 |
| 2.75 | 0.02 | 5.94 | 0 | 1.37 | 0 | 0 |
| 2.85 | 0.11 | 4.48 | 0 | 0.64 | 0.04 | 0.06 |
| 2.95 | 0.29 | 2.51 | 0 | 0.35 | 0.25 | 0 |
| 3.05 | 0.87 | 1.42 | 0 | 0.41 | 0.72 | 0.05 |
| 3.15 | 1.56 | 0.77 | 0 | 0.68 | 1.62 | 0.15 |
| 3.25 | 2.40 | 0.40 | 0 | 0.93 | 2.58 | 0.29 |
| 3.35 | 3.08 | 0.24 | 0 | 1.13 | 2.87 | 1.08 |
| 3.45 | 3.41 | 0.15 | 0.01 | 1.23 | 2.96 | 2.77 |
| 3.55 | 3.79 | 0.09 | 0.01 | 1.40 | 2.80 | 4.67 |
| 3.65 | 4.05 | 0.06 | 0.09 | 1.59 | 2.18 | 7.39 |
| 3.75 | 3.53 | 0.04 | 0.27 | 1.64 | 1.68 | 8.80 |
| 3.85 | 2.41 | 0.02 | 0.37 | 1.36 | 1.28 | 9.75 |
| 3.95 | 1.23 | 0.02 | 0.60 | 1.14 | 0.70 | 7.81 |
| 4.05 | 0.58 | 0.04 | 0.78 | 0.89 | 0.37 | 5.63 |
| 4.15 | 0.20 | 0.11 | 0.95 | 0.75 | 0.19 | 3.25 |
| 4.25 | 0.05 | 0.31 | 0.80 | 0.71 | 0.09 | 1.63 |
| 4.35 | 0.02 | 0.72 | 0.67 | 0.65 | 0.11 | 0.80 |
| 4.45 | 0.01 | 1.34 | 0.44 | 0.66 | 0.15 | 0.21 |
| 4.55 | 0.06 | 2.01 | 0.35 | 0.71 | 0.21 | 0.02 |
| 4.65 | 0.30 | 2.45 | 0.16 | 0.73 | 0.29 | 0.05 |
| 4.75 | 0.78 | 2.33 | 0.08 | 0.83 | 0.44 | 0.11 |
| 4.85 | 1.63 | 1.71 | 0.07 | 1.10 | 0.48 | 0.26 |
| 4.95 | 2.24 | 1.08 | 0.08 | 1.47 | 0.61 | 0.74 |
| 5.05 | 2.64 | 0.61 | 0.09 | 1.71 | 0.71 | 1.65 |
| 5.15 | 2.84 | 0.34 | 0.22 | 1.74 | 0.85 | 2.54 |
| 5.25 | 2.65 | 0.20 | 0.34 | 1.56 | 0.93 | 3.44 |
| 5.35 | 1.88 | 0.20 | 0.75 | 1.19 | 0.96 | 4.66 |
| 5.45 | 1.10 | 0.34 | 1.14 | 0.83 | 0.86 | 4.20 |
| 5.55 | 0.54 | 0.64 | 1.51 | 0.66 | 0.76 | 3.76 |
| 5.65 | 0.23 | 1.16 | 1.82 | 0.74 | 0.71 | 2.74 |
| 5.75 | 0.11 | 1.81 | 1.60 | 0.93 | 0.73 | 1.69 |
| 5.85 | 0.24 | 2.36 | 1.16 | 1.10 | 0.79 | 0.82 |
| 5.95 | 0.44 | 2.40 | 0.74 | 1.08 | 1.00 | 0.32 |

At 1225 K:

| r (Å) | Ti–Ti | Ti–Ge | Ti–Ba | Ge–Ge | Ge–Ba | Ba–Ba |
| --- | --- | --- | --- | --- | --- | --- |
| 2.15 | 0 | 0 | 0 | 0.01 | 0 | 0 |
| 2.25 | 0 | 0.04 | 0 | 0.12 | 0 | 0 |
| 2.35 | 0 | 0.28 | 0 | 0.65 | 0 | 0 |
| 2.45 | 0 | 1.49 | 0 | 1.70 | 0 | 0 |
| 2.55 | 0 | 3.84 | 0 | 2.47 | 0 | 0 |
| 2.65 | 0.01 | 5.32 | 0 | 2.23 | 0 | 0 |
| 2.75 | 0.04 | 5.46 | 0 | 1.54 | 0.01 | 0 |
| 2.85 | 0.20 | 4.33 | 0 | 0.86 | 0.11 | 0 |
| 2.95 | 0.53 | 2.89 | 0 | 0.58 | 0.35 | 0 |
| 3.05 | 0.98 | 1.73 | 0 | 0.55 | 0.92 | 0.11 |
| 3.15 | 1.55 | 0.90 | 0 | 0.69 | 1.59 | 0.31 |
| 3.25 | 2.22 | 0.55 | 0.01 | 0.90 | 2.26 | 0.53 |
| 3.35 | 2.85 | 0.30 | 0.01 | 1.07 | 2.65 | 1.74 |
| 3.45 | 3.20 | 0.19 | 0.03 | 1.17 | 2.77 | 2.72 |
| 3.55 | 3.71 | 0.11 | 0.05 | 1.27 | 2.49 | 4.61 |
| 3.65 | 3.59 | 0.09 | 0.13 | 1.47 | 2.17 | 5.64 |
| 3.75 | 3.16 | 0.04 | 0.31 | 1.48 | 1.65 | 8.21 |
| 3.85 | 2.50 | 0.03 | 0.41 | 1.41 | 1.28 | 8.53 |
| 3.95 | 1.59 | 0.04 | 0.53 | 1.21 | 0.87 | 8.31 |
| 4.05 | 0.88 | 0.09 | 0.64 | 0.96 | 0.59 | 5.35 |
| 4.15 | 0.44 | 0.17 | 0.76 | 0.84 | 0.37 | 4.10 |
| 4.25 | 0.20 | 0.36 | 0.61 | 0.77 | 0.25 | 2.26 |
| 4.35 | 0.07 | 0.75 | 0.64 | 0.70 | 0.21 | 1.50 |
| 4.45 | 0.08 | 1.21 | 0.62 | 0.71 | 0.18 | 0.44 |
| 4.55 | 0.14 | 1.74 | 0.35 | 0.71 | 0.23 | 0.23 |
| 4.65 | 0.36 | 2.10 | 0.25 | 0.78 | 0.31 | 0.19 |
| 4.75 | 0.83 | 2.08 | 0.18 | 0.88 | 0.30 | 0.23 |
| 4.85 | 1.45 | 1.79 | 0.13 | 1.09 | 0.47 | 0.31 |
| 4.95 | 2.12 | 1.31 | 0.14 | 1.36 | 0.53 | 0.97 |
| 5.05 | 2.50 | 0.81 | 0.14 | 1.57 | 0.69 | 2.00 |
| 5.15 | 2.56 | 0.50 | 0.22 | 1.57 | 0.76 | 2.45 |
| 5.25 | 2.47 | 0.34 | 0.45 | 1.50 | 0.82 | 3.14 |
| 5.35 | 1.89 | 0.31 | 0.70 | 1.27 | 0.93 | 3.26 |
| 5.45 | 1.33 | 0.43 | 1.02 | 0.99 | 0.90 | 3.80 |
| 5.55 | 0.82 | 0.69 | 1.26 | 0.85 | 0.85 | 3.36 |
| 5.65 | 0.41 | 1.09 | 1.52 | 0.81 | 0.75 | 2.95 |
| 5.75 | 0.28 | 1.55 | 1.46 | 0.86 | 0.78 | 1.89 |
| 5.85 | 0.32 | 2.01 | 1.28 | 0.96 | 0.81 | 1.43 |
| 5.95 | 0.48 | 2.16 | 1.03 | 1.03 | 0.97 | 0.76 |

At 1525 K:

| r (Å) | Ti–Ti | Ti–Ge | Ti–Ba | Ge–Ge | Ge–Ba | Ba–Ba |
| --- | --- | --- | --- | --- | --- | --- |
| 2.15 | 0 | 0 | 0 | 0.01 | 0 | 0 |
| 2.25 | 0 | 0.06 | 0 | 0.19 | 0 | 0 |
| 2.35 | 0 | 0.53 | 0 | 0.75 | 0 | 0 |
| 2.45 | 0 | 1.91 | 0 | 1.46 | 0 | 0 |
| 2.55 | 0.01 | 3.81 | 0 | 2.15 | 0 | 0 |
| 2.65 | 0.03 | 4.76 | 0 | 1.97 | 0 | 0 |
| 2.75 | 0.12 | 4.78 | 0 | 1.54 | 0.03 | 0 |
| 2.85 | 0.31 | 4.06 | 0 | 1.10 | 0.15 | 0 |
| 2.95 | 0.56 | 2.85 | 0 | 0.84 | 0.53 | 0 |
| 3.05 | 1.10 | 1.89 | 0.01 | 0.75 | 1.15 | 0.22 |
| 3.15 | 1.55 | 1.23 | 0 | 0.80 | 1.63 | 0.37 |
| 3.25 | 2.31 | 0.73 | 0.01 | 0.91 | 2.15 | 0.65 |
| 3.35 | 2.70 | 0.45 | 0.01 | 1.01 | 2.22 | 1.87 |
| 3.45 | 2.86 | 0.28 | 0.03 | 1.13 | 2.40 | 2.69 |
| 3.55 | 3.32 | 0.17 | 0.12 | 1.23 | 2.41 | 3.92 |
| 3.65 | 3.27 | 0.12 | 0.17 | 1.33 | 2.02 | 6.33 |
| 3.75 | 2.94 | 0.07 | 0.19 | 1.34 | 1.63 | 6.80 |
| 3.85 | 2.27 | 0.08 | 0.44 | 1.34 | 1.29 | 6.77 |
| 3.95 | 1.72 | 0.08 | 0.48 | 1.18 | 0.99 | 7.35 |
| 4.05 | 1.25 | 0.14 | 0.74 | 1.06 | 0.74 | 6.06 |
| 4.15 | 0.75 | 0.25 | 0.67 | 0.91 | 0.50 | 4.92 |
| 4.25 | 0.46 | 0.46 | 0.69 | 0.83 | 0.40 | 2.65 |
| 4.35 | 0.28 | 0.76 | 0.55 | 0.75 | 0.31 | 1.72 |
| 4.45 | 0.19 | 1.11 | 0.45 | 0.73 | 0.25 | 1.41 |
| 4.55 | 0.25 | 1.51 | 0.43 | 0.76 | 0.28 | 0.74 |
| 4.65 | 0.46 | 1.76 | 0.30 | 0.83 | 0.30 | 0.58 |
| 4.75 | 0.88 | 1.85 | 0.23 | 0.89 | 0.36 | 0.49 |
| 4.85 | 1.41 | 1.65 | 0.20 | 1.09 | 0.48 | 0.67 |
| 4.95 | 1.84 | 1.39 | 0.17 | 1.26 | 0.54 | 1.07 |
| 5.05 | 2.17 | 1.01 | 0.20 | 1.40 | 0.60 | 1.40 |
| 5.15 | 2.34 | 0.73 | 0.34 | 1.45 | 0.70 | 2.08 |
| 5.25 | 2.26 | 0.55 | 0.48 | 1.43 | 0.80 | 2.92 |
| 5.35 | 1.83 | 0.46 | 0.70 | 1.28 | 0.79 | 2.76 |
| 5.45 | 1.43 | 0.54 | 0.98 | 1.12 | 0.86 | 3.13 |
| 5.55 | 1.05 | 0.76 | 1.13 | 0.95 | 0.88 | 3.24 |
| 5.65 | 0.66 | 1.02 | 1.27 | 0.91 | 0.83 | 2.74 |
| 5.75 | 0.53 | 1.37 | 1.26 | 0.93 | 0.81 | 2.06 |
| 5.85 | 0.47 | 1.67 | 1.17 | 0.92 | 0.90 | 1.87 |
| 5.95 | 0.53 | 1.81 | 1.10 | 0.98 | 0.98 | 0.89 |

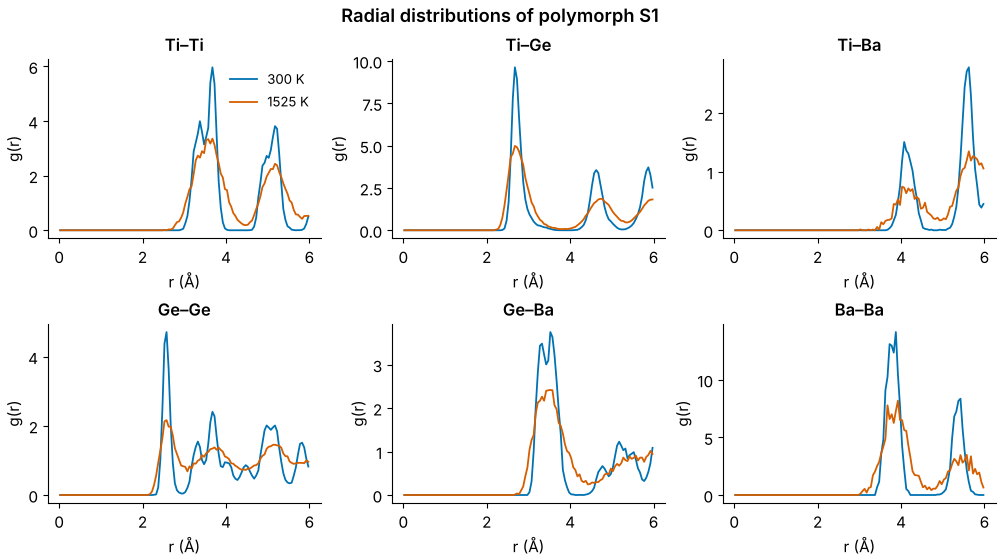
The radial distribution of each pair of elements in polymorph S1, at 300 and 1525 K.

The number of neighbours is the integral of 4πr²ρ g(r) out to the minimum after the first peak, on the finer steps. A peak under 0.8 doesn't count, and a pair is left out unless g(r), smoothed, then falls to under 1 and under 0.6 of the peak within the range gathered.

| T (K) | Pair | Peak (Å) | Height | Minimum (Å) | Of the second round the first | Of the first round the second |
| --- | --- | --- | --- | --- | --- | --- |
| 300 | Ti–Ti | 3.68 | 6.0 | 4.20 | 7.00 | 7.00 |
| 600 | Ti–Ti | 3.68 | 4.5 | 4.40 | 7.00 | 7.00 |
| 900 | Ti–Ti | 3.62 | 4.2 | 4.45 | 7.00 | 7.00 |
| 1225 | Ti–Ti | 3.53 | 3.7 | 4.45 | 7.00 | 7.00 |
| 1525 | Ti–Ti | 3.68 | 3.4 | 4.50 | 7.00 | 7.00 |
| 300 | Ti–Ge | 2.68 | 9.6 | 3.95 | 8.50 | 4.25 |
| 600 | Ti–Ge | 2.68 | 7.8 | 3.95 | 8.50 | 4.25 |
| 900 | Ti–Ge | 2.68 | 6.4 | 3.95 | 8.50 | 4.25 |
| 1225 | Ti–Ge | 2.73 | 5.7 | 3.85 | 8.48 | 4.24 |
| 1525 | Ti–Ge | 2.68 | 5.0 | 3.85 | 8.46 | 4.23 |
| 300 | Ti–Ba | 4.08 | 1.5 | 4.85 | 0.50 | 2.00 |
| 600 | Ti–Ba | 4.17 | 1.3 | 4.90 | 0.50 | 2.00 |
| 900 | Ti–Ba | 4.12 | 1.0 | 4.90 | 0.50 | 1.99 |
| 300 | Ge–Ge | 2.58 | 4.7 | 2.95 | 2.74 | 2.74 |
| 600 | Ge–Ge | 2.58 | 3.4 | 3.00 | 2.76 | 2.76 |
| 900 | Ge–Ge | 2.53 | 2.9 | 3.00 | 2.76 | 2.76 |
| 1225 | Ge–Ge | 2.58 | 2.6 | 3.05 | 2.86 | 2.86 |
| 1525 | Ge–Ge | 2.58 | 2.2 | 3.10 | 2.97 | 2.97 |
| 300 | Ge–Ba | 3.53 | 3.7 | 4.25 | 1.25 | 10.00 |
| 600 | Ge–Ba | 3.33 | 3.2 | 4.30 | 1.25 | 10.02 |
| 900 | Ge–Ba | 3.48 | 3.0 | 4.35 | 1.26 | 10.05 |
| 1225 | Ge–Ba | 3.48 | 2.8 | 4.45 | 1.27 | 10.18 |
| 1525 | Ge–Ba | 3.53 | 2.4 | 4.50 | 1.28 | 10.20 |
| 300 | Ba–Ba | 3.88 | 14.1 | 4.35 | 4.00 | 4.00 |
| 600 | Ba–Ba | 3.73 | 11.6 | 4.65 | 4.00 | 4.00 |
| 900 | Ba–Ba | 3.88 | 10.3 | 4.60 | 4.00 | 4.00 |
| 1225 | Ba–Ba | 3.93 | 9.3 | 4.70 | 4.02 | 4.02 |
| 1525 | Ba–Ba | 3.93 | 8.2 | 4.75 | 4.05 | 4.05 |

## Vibrational spectra

Each element's spectrum is the power of the Fourier transform of its velocities, in overlapping windows of 4 ps, with the frequencies corrected for the time step. For comparison the 624 harmonic modes of the same box were found at 0 K by finite displacements, up to 9.5 THz, and none is imaginary beyond 0.3i THz. The difference between the two is from expansion and anharmonic motion.

The spectrum of Ti in 1/THz, smoothed by a Gaussian of σ = 0.15 THz, up to 10.9 THz and without the empty rows:

| THz | Harmonic | 300 K | 600 K | 900 K | 1225 K | 1525 K |
| --- | --- | --- | --- | --- | --- | --- |
| 0.12 | 0.006 | 0.000 | 0.000 | 0.000 | 0.000 | 0.000 |
| 0.38 | 0.000 | 0.000 | 0.000 | 0.000 | 0.000 | 0.001 |
| 0.62 | 0.000 | 0.000 | 0.000 | 0.001 | 0.001 | 0.002 |
| 0.88 | 0.000 | 0.001 | 0.001 | 0.002 | 0.003 | 0.006 |
| 1.12 | 0.004 | 0.005 | 0.004 | 0.004 | 0.008 | 0.013 |
| 1.38 | 0.007 | 0.009 | 0.010 | 0.010 | 0.017 | 0.022 |
| 1.62 | 0.011 | 0.013 | 0.017 | 0.019 | 0.026 | 0.032 |
| 1.88 | 0.019 | 0.018 | 0.027 | 0.028 | 0.034 | 0.043 |
| 2.12 | 0.024 | 0.026 | 0.035 | 0.034 | 0.046 | 0.059 |
| 2.38 | 0.028 | 0.038 | 0.042 | 0.047 | 0.062 | 0.077 |
| 2.62 | 0.043 | 0.060 | 0.057 | 0.068 | 0.075 | 0.087 |
| 2.88 | 0.068 | 0.077 | 0.067 | 0.078 | 0.081 | 0.096 |
| 3.12 | 0.067 | 0.075 | 0.062 | 0.074 | 0.092 | 0.107 |
| 3.38 | 0.056 | 0.067 | 0.061 | 0.080 | 0.109 | 0.112 |
| 3.62 | 0.053 | 0.070 | 0.072 | 0.095 | 0.105 | 0.103 |
| 3.88 | 0.078 | 0.089 | 0.087 | 0.092 | 0.089 | 0.095 |
| 4.12 | 0.102 | 0.089 | 0.083 | 0.076 | 0.087 | 0.107 |
| 4.38 | 0.070 | 0.064 | 0.068 | 0.075 | 0.093 | 0.118 |
| 4.62 | 0.047 | 0.053 | 0.075 | 0.093 | 0.104 | 0.119 |
| 4.88 | 0.041 | 0.073 | 0.106 | 0.114 | 0.112 | 0.122 |
| 5.12 | 0.077 | 0.114 | 0.125 | 0.124 | 0.116 | 0.143 |
| 5.38 | 0.146 | 0.133 | 0.125 | 0.126 | 0.134 | 0.171 |
| 5.62 | 0.129 | 0.131 | 0.138 | 0.142 | 0.163 | 0.195 |
| 5.88 | 0.132 | 0.133 | 0.167 | 0.173 | 0.189 | 0.214 |
| 6.12 | 0.157 | 0.147 | 0.180 | 0.199 | 0.221 | 0.224 |
| 6.38 | 0.161 | 0.173 | 0.195 | 0.230 | 0.252 | 0.230 |
| 6.62 | 0.153 | 0.230 | 0.248 | 0.276 | 0.272 | 0.236 |
| 6.88 | 0.251 | 0.294 | 0.292 | 0.300 | 0.270 | 0.225 |
| 7.12 | 0.336 | 0.310 | 0.299 | 0.288 | 0.250 | 0.196 |
| 7.38 | 0.317 | 0.306 | 0.286 | 0.256 | 0.220 | 0.160 |
| 7.62 | 0.306 | 0.290 | 0.267 | 0.218 | 0.172 | 0.124 |
| 7.88 | 0.263 | 0.252 | 0.233 | 0.173 | 0.119 | 0.096 |
| 8.12 | 0.260 | 0.203 | 0.169 | 0.119 | 0.086 | 0.079 |
| 8.38 | 0.238 | 0.143 | 0.104 | 0.077 | 0.072 | 0.065 |
| 8.62 | 0.124 | 0.088 | 0.062 | 0.061 | 0.061 | 0.051 |
| 8.88 | 0.095 | 0.052 | 0.054 | 0.055 | 0.047 | 0.040 |
| 9.12 | 0.017 | 0.052 | 0.051 | 0.039 | 0.033 | 0.032 |
| 9.38 | 0.058 | 0.048 | 0.031 | 0.023 | 0.025 | 0.026 |
| 9.62 | 0.047 | 0.022 | 0.016 | 0.017 | 0.020 | 0.021 |
| 9.88 | 0.002 | 0.007 | 0.011 | 0.014 | 0.017 | 0.018 |
| 10.12 | 0.000 | 0.005 | 0.009 | 0.012 | 0.014 | 0.016 |
| 10.38 | 0.000 | 0.004 | 0.007 | 0.011 | 0.013 | 0.014 |
| 10.62 | 0.000 | 0.004 | 0.006 | 0.009 | 0.011 | 0.012 |
| 10.88 | 0.000 | 0.003 | 0.006 | 0.008 | 0.009 | 0.010 |

The spectrum of Ge in 1/THz, smoothed by a Gaussian of σ = 0.15 THz, up to 10.9 THz and without the empty rows:

| THz | Harmonic | 300 K | 600 K | 900 K | 1225 K | 1525 K |
| --- | --- | --- | --- | --- | --- | --- |
| 0.12 | 0.010 | 0.000 | 0.000 | 0.000 | 0.000 | 0.001 |
| 0.38 | 0.001 | 0.000 | 0.000 | 0.001 | 0.001 | 0.003 |
| 0.62 | 0.000 | 0.001 | 0.001 | 0.002 | 0.003 | 0.007 |
| 0.88 | 0.001 | 0.004 | 0.004 | 0.005 | 0.010 | 0.019 |
| 1.12 | 0.008 | 0.015 | 0.014 | 0.016 | 0.027 | 0.041 |
| 1.38 | 0.019 | 0.031 | 0.034 | 0.038 | 0.055 | 0.070 |
| 1.62 | 0.042 | 0.049 | 0.061 | 0.072 | 0.087 | 0.098 |
| 1.88 | 0.078 | 0.068 | 0.091 | 0.095 | 0.117 | 0.123 |
| 2.12 | 0.080 | 0.086 | 0.114 | 0.108 | 0.143 | 0.152 |
| 2.38 | 0.093 | 0.112 | 0.138 | 0.133 | 0.163 | 0.175 |
| 2.62 | 0.142 | 0.152 | 0.170 | 0.166 | 0.173 | 0.182 |
| 2.88 | 0.175 | 0.177 | 0.175 | 0.172 | 0.180 | 0.197 |
| 3.12 | 0.163 | 0.172 | 0.153 | 0.167 | 0.197 | 0.218 |
| 3.38 | 0.144 | 0.164 | 0.153 | 0.194 | 0.222 | 0.228 |
| 3.62 | 0.151 | 0.171 | 0.175 | 0.221 | 0.223 | 0.216 |
| 3.88 | 0.202 | 0.198 | 0.203 | 0.218 | 0.211 | 0.194 |
| 4.12 | 0.236 | 0.212 | 0.221 | 0.198 | 0.196 | 0.189 |
| 4.38 | 0.222 | 0.204 | 0.204 | 0.180 | 0.175 | 0.186 |
| 4.62 | 0.203 | 0.181 | 0.175 | 0.170 | 0.167 | 0.175 |
| 4.88 | 0.129 | 0.159 | 0.171 | 0.173 | 0.167 | 0.164 |
| 5.12 | 0.147 | 0.166 | 0.178 | 0.185 | 0.160 | 0.155 |
| 5.38 | 0.174 | 0.186 | 0.186 | 0.184 | 0.152 | 0.145 |
| 5.62 | 0.185 | 0.193 | 0.185 | 0.162 | 0.146 | 0.130 |
| 5.88 | 0.197 | 0.172 | 0.168 | 0.148 | 0.131 | 0.116 |
| 6.12 | 0.165 | 0.153 | 0.140 | 0.130 | 0.114 | 0.104 |
| 6.38 | 0.146 | 0.143 | 0.111 | 0.111 | 0.107 | 0.096 |
| 6.62 | 0.100 | 0.123 | 0.100 | 0.110 | 0.103 | 0.093 |
| 6.88 | 0.100 | 0.111 | 0.104 | 0.109 | 0.098 | 0.088 |
| 7.12 | 0.111 | 0.107 | 0.104 | 0.102 | 0.091 | 0.077 |
| 7.38 | 0.114 | 0.104 | 0.097 | 0.091 | 0.081 | 0.062 |
| 7.62 | 0.108 | 0.096 | 0.091 | 0.079 | 0.063 | 0.048 |
| 7.88 | 0.091 | 0.083 | 0.080 | 0.063 | 0.043 | 0.037 |
| 8.12 | 0.083 | 0.068 | 0.057 | 0.041 | 0.030 | 0.031 |
| 8.38 | 0.087 | 0.045 | 0.032 | 0.026 | 0.025 | 0.026 |
| 8.62 | 0.038 | 0.022 | 0.019 | 0.020 | 0.021 | 0.021 |
| 8.88 | 0.017 | 0.012 | 0.016 | 0.018 | 0.017 | 0.017 |
| 9.12 | 0.004 | 0.013 | 0.015 | 0.014 | 0.014 | 0.015 |
| 9.38 | 0.014 | 0.012 | 0.010 | 0.010 | 0.011 | 0.012 |
| 9.62 | 0.011 | 0.006 | 0.007 | 0.008 | 0.009 | 0.010 |
| 9.88 | 0.001 | 0.003 | 0.005 | 0.007 | 0.008 | 0.009 |
| 10.12 | 0.000 | 0.002 | 0.004 | 0.006 | 0.007 | 0.008 |
| 10.38 | 0.000 | 0.002 | 0.004 | 0.005 | 0.006 | 0.007 |
| 10.62 | 0.000 | 0.002 | 0.003 | 0.005 | 0.005 | 0.006 |
| 10.88 | 0.000 | 0.002 | 0.003 | 0.004 | 0.004 | 0.005 |

The spectrum of Ba in 1/THz, smoothed by a Gaussian of σ = 0.15 THz, up to 10.9 THz and without the empty rows:

| THz | Harmonic | 300 K | 600 K | 900 K | 1225 K | 1525 K |
| --- | --- | --- | --- | --- | --- | --- |
| 0.12 | 0.018 | 0.000 | 0.001 | 0.001 | 0.002 | 0.004 |
| 0.38 | 0.001 | 0.001 | 0.002 | 0.003 | 0.005 | 0.011 |
| 0.62 | 0.000 | 0.002 | 0.005 | 0.009 | 0.016 | 0.034 |
| 0.88 | 0.002 | 0.015 | 0.018 | 0.030 | 0.049 | 0.096 |
| 1.12 | 0.028 | 0.071 | 0.080 | 0.102 | 0.148 | 0.213 |
| 1.38 | 0.093 | 0.210 | 0.235 | 0.260 | 0.314 | 0.328 |
| 1.62 | 0.333 | 0.343 | 0.395 | 0.408 | 0.443 | 0.367 |
| 1.88 | 0.428 | 0.423 | 0.477 | 0.467 | 0.470 | 0.355 |
| 2.12 | 0.532 | 0.480 | 0.492 | 0.464 | 0.435 | 0.390 |
| 2.38 | 0.528 | 0.437 | 0.430 | 0.426 | 0.404 | 0.440 |
| 2.62 | 0.400 | 0.429 | 0.417 | 0.411 | 0.391 | 0.416 |
| 2.88 | 0.483 | 0.469 | 0.418 | 0.391 | 0.336 | 0.332 |
| 3.12 | 0.372 | 0.366 | 0.316 | 0.305 | 0.252 | 0.245 |
| 3.38 | 0.237 | 0.238 | 0.200 | 0.199 | 0.177 | 0.186 |
| 3.62 | 0.157 | 0.143 | 0.113 | 0.125 | 0.126 | 0.141 |
| 3.88 | 0.064 | 0.075 | 0.072 | 0.087 | 0.101 | 0.107 |
| 4.12 | 0.061 | 0.063 | 0.073 | 0.073 | 0.085 | 0.081 |
| 4.38 | 0.075 | 0.060 | 0.069 | 0.058 | 0.065 | 0.060 |
| 4.62 | 0.065 | 0.051 | 0.051 | 0.043 | 0.044 | 0.042 |
| 4.88 | 0.030 | 0.037 | 0.035 | 0.032 | 0.031 | 0.030 |
| 5.12 | 0.027 | 0.025 | 0.026 | 0.024 | 0.024 | 0.023 |
| 5.38 | 0.017 | 0.016 | 0.019 | 0.018 | 0.017 | 0.018 |
| 5.62 | 0.010 | 0.012 | 0.014 | 0.014 | 0.012 | 0.014 |
| 5.88 | 0.009 | 0.009 | 0.010 | 0.009 | 0.009 | 0.011 |
| 6.12 | 0.007 | 0.006 | 0.006 | 0.007 | 0.007 | 0.009 |
| 6.38 | 0.003 | 0.003 | 0.004 | 0.005 | 0.006 | 0.007 |
| 6.62 | 0.001 | 0.002 | 0.003 | 0.004 | 0.005 | 0.006 |
| 6.88 | 0.001 | 0.002 | 0.003 | 0.003 | 0.004 | 0.005 |
| 7.12 | 0.001 | 0.001 | 0.002 | 0.003 | 0.003 | 0.004 |
| 7.38 | 0.001 | 0.001 | 0.002 | 0.002 | 0.003 | 0.003 |
| 7.62 | 0.000 | 0.001 | 0.001 | 0.002 | 0.002 | 0.003 |
| 7.88 | 0.000 | 0.001 | 0.001 | 0.001 | 0.002 | 0.002 |
| 8.12 | 0.000 | 0.001 | 0.001 | 0.001 | 0.001 | 0.002 |
| 8.38 | 0.000 | 0.000 | 0.001 | 0.001 | 0.001 | 0.001 |
| 8.62 | 0.000 | 0.000 | 0.000 | 0.001 | 0.001 | 0.001 |
| 8.88 | 0.000 | 0.000 | 0.000 | 0.001 | 0.001 | 0.001 |
| 9.12 | 0.000 | 0.000 | 0.000 | 0.000 | 0.001 | 0.001 |
| 9.38 | 0.000 | 0.000 | 0.000 | 0.000 | 0.000 | 0.001 |

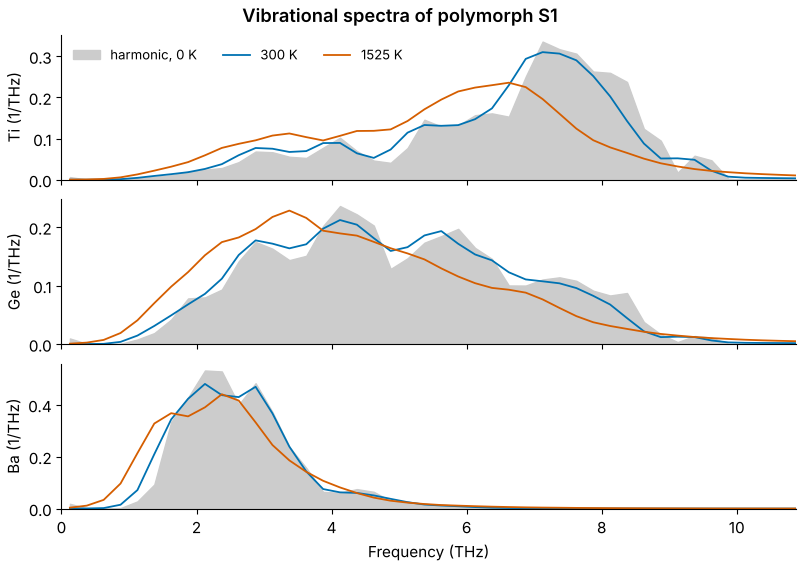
Each element's vibrational spectrum in polymorph S1, from its velocities at 300 and 1525 K, over the harmonic spectrum of the same box at 0 K (grey). Each curve has an area of 1.

Each element's mean frequency is the first moment of its spectrum before smoothing, from 0.2 THz to a quarter above the highest harmonic mode. Broad tails count in it, so it can rise while the peaks fall. The table has it in THz, with the error from the scatter between parts of the run, and its change from the harmonic one.

| Element | Harmonic | 300 K | 600 K | 900 K | 1225 K | 1525 K |
| --- | --- | --- | --- | --- | --- | --- |
| Ti | 6.57 | 6.40 ± 0.05 (−2.5%) | 6.30 ± 0.02 (−4.0%) | 6.15 ± 0.02 (−6.4%) | 5.94 ± 0.02 (−9.5%) | 5.71 ± 0.01 (−13.0%) |
| Ge | 4.97 | 4.88 ± 0.04 (−1.8%) | 4.77 ± 0.02 (−3.9%) | 4.69 ± 0.03 (−5.5%) | 4.50 ± 0.02 (−9.5%) | 4.36 ± 0.02 (−12.2%) |
| Ba | 2.64 | 2.61 ± 0.03 (−1.0%) | 2.57 ± 0.03 (−2.7%) | 2.54 ± 0.02 (−3.5%) | 2.49 ± 0.02 (−5.5%) | 2.49 ± 0.03 (−5.6%) |
